# Carrier masses and polarons: La2Cr5O18, polymorph S2

The bands are VASP's, in r²SCAN, with a Hubbard U where the polymorph has one.

The nominal charges in La2Cr5O18 are La +3, Cr +6 and O -2.

## Carrier masses and polarons of La2Cr5O18 (S2)

The values are those of state S2, which stands for the polymorph.

### The bands

The cell, in Å, is the one relaxed in r²SCAN+rVV10, with 25 atoms. Tensors below are in its Cartesian frame, directions in square brackets are the nearest short multiples of its vectors, within 8°, and k-points are fractions of its reciprocal vectors.

```
   -1.9547     0.0000     4.7351
    6.3965    -6.2281     0.0073
    6.3965     6.2281     0.0073
```

The density was found in r²SCAN without spin–orbit coupling, in VASP, with plane waves to 500 eV on a 6×3×3 mesh. rVV10, which serves the forces, is left out.

VASP printed these iterations, with the energy, its change and the residuals:

```
       N       E                     dE             d eps       ncg     rms          rms(c)
DAV:   1    -0.318617374701E+03   -0.31862E+03   -0.61916E+01  8084   0.138E+02    0.236E+01
DAV:   2    -0.316097422741E+03    0.25200E+01   -0.10067E+02  9242   0.178E+02    0.293E+01
DAV:   3    -0.306832393491E+03    0.92650E+01   -0.33599E+01  8168   0.140E+02    0.789E+00
DAV:   4    -0.307557212402E+03   -0.72482E+00   -0.10110E+01  9840   0.350E+01    0.581E+00
DAV:   5    -0.307534129003E+03    0.23083E-01   -0.18382E+00  9440   0.200E+01    0.312E+00
DAV:   6    -0.307566822879E+03   -0.32694E-01   -0.10025E+00  9720   0.110E+01    0.138E+00
DAV:   7    -0.307577022521E+03   -0.10200E-01   -0.36801E-01  9408   0.763E+00    0.103E+00
DAV:   8    -0.307581628029E+03   -0.46055E-02   -0.10567E-01  9840   0.387E+00    0.883E-01
DAV:   9    -0.307583930622E+03   -0.23026E-02   -0.38268E-02  9824   0.185E+00    0.536E-01
DAV:  10    -0.307584148383E+03   -0.21776E-03   -0.15778E-02  8960   0.135E+00    0.156E-01
DAV:  11    -0.307584552897E+03   -0.40451E-03   -0.62550E-03  9336   0.910E-01    0.114E-01
DAV:  12    -0.307584655234E+03   -0.10234E-03   -0.29213E-03  7760   0.627E-01    0.975E-02
DAV:  13    -0.307584714160E+03   -0.58925E-04   -0.12965E-03  7440   0.405E-01    0.626E-02
DAV:  14    -0.307584781295E+03   -0.67135E-04   -0.73539E-04  7280   0.329E-01    0.178E-02
DAV:  15    -0.307584831695E+03   -0.50400E-04   -0.21995E-04  5669   0.245E-01    0.127E-02
DAV:  16    -0.307584841916E+03   -0.10222E-04   -0.55847E-05  4232   0.173E-01    0.535E-03
DAV:  17    -0.307584836295E+03    0.56215E-05   -0.27633E-05  4080   0.128E-01    0.164E-03
DAV:  18    -0.307584830353E+03    0.59420E-05   -0.20666E-05  4080   0.111E-01    0.187E-03
DAV:  19    -0.307584827456E+03    0.28970E-05   -0.17156E-05  4072   0.102E-01
   1 F= -.30758483E+03 E0= -.30758483E+03  d E =-.768190E-74
```

Transport needs the bands' slopes within a few kT of each edge, which a uniform mesh smooths over where a valley is narrow. So the levels were found on a 10×6×6 mesh. No band bends sharply enough near an edge to need a finer spacing there. The mesh has 110 distinct k-points. 15 valence and 10 conduction bands come within 1.2 eV of the edges, and BoltzTraP2 fitted each by a Fourier series that reaches 95 Å in real space. The density, the levels and the fit took 2434 s on 16 CPUs (AMD EPYC).

These are the levels in eV that VASP returned at those k-points, beginning with the nearest to either edge. V1 is the highest valence level and C1 the lowest conduction level.

| k | V3 | V2 | V1 | C1 | C2 | C3 |
| --- | --- | --- | --- | --- | --- | --- |
| (0.5, 0.5, 0.5) | 0.5723 | 0.7770 | 0.7858 | 3.3608 | 3.8265 | 3.8320 |
| (0, 0.5, 0.5) | 0.6883 | 0.7725 | 0.8397 | 3.6203 | 3.6543 | 3.6639 |
| (0.1, −0.333, −0.333) | 0.7141 | 0.7814 | 0.8377 | 3.5011 | 3.6479 | 3.6967 |
| (0, 0, 0) | 0.6775 | 0.7514 | 0.8376 | 3.4573 | 3.6064 | 3.7108 |
| (0, 0.333, −0.333) | 0.6856 | 0.7780 | 0.8365 | 3.5560 | 3.6298 | 3.7116 |
| (0, 0.333, 0.5) | 0.7027 | 0.7738 | 0.8362 | 3.5844 | 3.6215 | 3.6952 |
| (0.1, 0.5, −0.333) | 0.7025 | 0.7831 | 0.8362 | 3.5540 | 3.6352 | 3.7024 |
| (0, 0.167, −0.167) | 0.6823 | 0.7684 | 0.8356 | 3.4799 | 3.6204 | 3.7194 |
| (0, 0, 0.167) | 0.6917 | 0.7593 | 0.8343 | 3.4645 | 3.6110 | 3.7137 |
| (0.1, 0.5, 0.5) | 0.6841 | 0.7772 | 0.8336 | 3.6177 | 3.6516 | 3.6776 |
| (0, 0.167, −0.333) | 0.6996 | 0.7762 | 0.8330 | 3.5124 | 3.6183 | 3.7190 |
| (0.1, −0.333, −0.167) | 0.7080 | 0.7785 | 0.8330 | 3.4753 | 3.6356 | 3.7117 |
| (0.1, −0.167, −0.167) | 0.6914 | 0.7664 | 0.8325 | 3.4562 | 3.6331 | 3.7218 |
| (0, 0.333, 0.333) | 0.7248 | 0.7705 | 0.8317 | 3.5365 | 3.6359 | 3.6826 |
| (0.1, 0, −0.167) | 0.6722 | 0.7621 | 0.8314 | 3.4671 | 3.6235 | 3.7210 |
| (0.1, 0.333, −0.333) | 0.6846 | 0.7816 | 0.8308 | 3.5616 | 3.6421 | 3.6964 |
| (0.1, 0.5, −0.167) | 0.7112 | 0.7866 | 0.8305 | 3.5173 | 3.6126 | 3.7152 |
| (0.1, 0, −0.333) | 0.6868 | 0.7734 | 0.8300 | 3.4866 | 3.6315 | 3.7088 |
| (0, 0.167, 0.5) | 0.7228 | 0.7751 | 0.8295 | 3.5377 | 3.5955 | 3.7109 |
| (0, 0.167, 0.167) | 0.7077 | 0.7624 | 0.8292 | 3.4685 | 3.6132 | 3.7095 |
| (0.1, 0.167, −0.333) | 0.6748 | 0.7754 | 0.8290 | 3.5227 | 3.6388 | 3.7051 |
| (0, 0, 0.333) | 0.7171 | 0.7706 | 0.8288 | 3.4908 | 3.6068 | 3.7146 |
| (0.2, −0.333, −0.333) | 0.6749 | 0.7877 | 0.8282 | 3.4511 | 3.6878 | 3.7386 |
| (0.1, 0.167, −0.167) | 0.6871 | 0.7720 | 0.8279 | 3.4926 | 3.6229 | 3.7190 |
| (0.1, 0, 0) | 0.6868 | 0.7549 | 0.8277 | 3.4715 | 3.6045 | 3.7291 |
| (0, 0.167, 0.333) | 0.7271 | 0.7701 | 0.8274 | 3.4990 | 3.6141 | 3.7030 |
| (0, 0, 0.5) | 0.7289 | 0.7737 | 0.8267 | 3.5186 | 3.5863 | 3.7153 |
| (0.1, 0.333, 0.5) | 0.6795 | 0.7722 | 0.8264 | 3.6098 | 3.6387 | 3.7031 |
| (0.1, 0.333, −0.167) | 0.7052 | 0.7842 | 0.8263 | 3.5206 | 3.6170 | 3.7185 |
| (0.2, −0.333, −0.167) | 0.6669 | 0.7791 | 0.8256 | 3.4517 | 3.6780 | 3.7343 |
| (0.2, 0.5, −0.333) | 0.6740 | 0.7891 | 0.8255 | 3.4890 | 3.6766 | 3.7334 |
| (0.2, −0.167, −0.167) | 0.6497 | 0.7684 | 0.8253 | 3.4530 | 3.6588 | 3.7554 |
| (0.1, 0, 0.5) | 0.7029 | 0.7781 | 0.8247 | 3.5224 | 3.6033 | 3.7163 |
| (0.2, 0.5, −0.167) | 0.6803 | 0.7854 | 0.8241 | 3.4845 | 3.6574 | 3.7335 |
| (0.1, 0.167, 0.5) | 0.6900 | 0.7700 | 0.8228 | 3.5622 | 3.6116 | 3.7147 |
| (0.4, 0.5, 0.5) | 0.5793 | 0.7812 | 0.7877 | 3.3790 | 3.8038 | 3.8107 |
| (0.2, 0.333, −0.167) | 0.6909 | 0.7803 | 0.8213 | 3.5214 | 3.6328 | 3.7353 |
| (0.2, 0, −0.333) | 0.6508 | 0.7705 | 0.8211 | 3.4889 | 3.6673 | 3.7161 |
| (0.2, 0, −0.167) | 0.6647 | 0.7654 | 0.8211 | 3.4838 | 3.6312 | 3.7432 |
| (0.1, 0, 0.167) | 0.7064 | 0.7639 | 0.8203 | 3.4873 | 3.6022 | 3.7288 |
| (0.2, 0.333, −0.333) | 0.6724 | 0.7813 | 0.8195 | 3.5371 | 3.6666 | 3.7090 |
| (0.5, 0.333, 0.5) | 0.5815 | 0.7684 | 0.7854 | 3.3816 | 3.8090 | 3.8312 |
| (0.1, 0, 0.333) | 0.7119 | 0.7758 | 0.8185 | 3.5143 | 3.6025 | 3.7213 |
| (0.2, 0.167, −0.167) | 0.6872 | 0.7720 | 0.8180 | 3.5179 | 3.6219 | 3.7362 |
| (0.1, 0.333, 0.333) | 0.6959 | 0.7647 | 0.8173 | 3.5724 | 3.6524 | 3.6984 |
| (0.2, 0.167, −0.333) | 0.6622 | 0.7716 | 0.8173 | 3.5360 | 3.6647 | 3.7041 |
| (0.2, 0.5, 0.5) | 0.6637 | 0.7857 | 0.8160 | 3.5319 | 3.6896 | 3.7163 |
| (0.4, 0.5, −0.333) | 0.5972 | 0.7767 | 0.7957 | 3.3849 | 3.7891 | 3.8189 |
| (0.2, 0, 0.5) | 0.6702 | 0.7740 | 0.8156 | 3.5232 | 3.6438 | 3.7249 |
| (0.1, 0.167, 0.333) | 0.7026 | 0.7650 | 0.8139 | 3.5347 | 3.6172 | 3.7135 |
| (0.2, 0, 0) | 0.6912 | 0.7664 | 0.8134 | 3.5063 | 3.5933 | 3.7515 |
| (0.4, −0.333, −0.333) | 0.5979 | 0.7740 | 0.7927 | 3.3872 | 3.7825 | 3.8309 |
| (0.3, −0.333, −0.333) | 0.6280 | 0.7830 | 0.8124 | 3.4067 | 3.7409 | 3.7907 |
| (0.1, 0.167, 0.167) | 0.7078 | 0.7630 | 0.8123 | 3.5009 | 3.6061 | 3.7289 |
| (0.3, −0.167, −0.167) | 0.6283 | 0.7707 | 0.8123 | 3.4508 | 3.6830 | 3.7961 |
| (0.2, 0, 0.333) | 0.6949 | 0.7717 | 0.8109 | 3.5466 | 3.6094 | 3.7353 |
| (0.3, −0.333, −0.167) | 0.6191 | 0.7749 | 0.8107 | 3.4314 | 3.7217 | 3.7797 |
| (0.3, 0.333, −0.167) | 0.6623 | 0.7736 | 0.8106 | 3.4963 | 3.6609 | 3.7720 |
| (0.3, 0.5, −0.333) | 0.6311 | 0.7857 | 0.8101 | 3.4219 | 3.7356 | 3.7809 |
| (0.3, 0.333, −0.333) | 0.6420 | 0.7752 | 0.8088 | 3.4716 | 3.7076 | 3.7645 |
| (0.2, 0, 0.167) | 0.7031 | 0.7701 | 0.8083 | 3.5323 | 3.5882 | 3.7445 |
| (0.3, 0.167, −0.167) | 0.6718 | 0.7724 | 0.8082 | 3.5267 | 3.6306 | 3.7623 |
| (0.2, 0.167, 0.5) | 0.6533 | 0.7667 | 0.8071 | 3.5805 | 3.6481 | 3.7175 |
| (0.3, 0.5, −0.167) | 0.6395 | 0.7806 | 0.8065 | 3.4489 | 3.7102 | 3.7752 |
| (0.3, 0, −0.167) | 0.6584 | 0.7745 | 0.8063 | 3.4939 | 3.6459 | 3.7846 |
| (0.2, 0.333, 0.5) | 0.6588 | 0.7751 | 0.8057 | 3.5808 | 3.6840 | 3.6984 |
| (0.5, 0.333, 0.333) | 0.5886 | 0.7653 | 0.7704 | 3.3970 | 3.7972 | 3.8343 |
| (0.3, 0, −0.333) | 0.6302 | 0.7700 | 0.8034 | 3.4841 | 3.6969 | 3.7510 |
| (0.3, 0.167, −0.333) | 0.6463 | 0.7679 | 0.8031 | 3.5159 | 3.6805 | 3.7313 |
| (0.4, 0.167, −0.167) | 0.6478 | 0.7657 | 0.7991 | 3.5314 | 3.6200 | 3.7663 |
| (0.4, 0.333, −0.333) | 0.6088 | 0.7690 | 0.7990 | 3.4236 | 3.7370 | 3.8189 |
| (0.2, 0.167, 0.167) | 0.6991 | 0.7655 | 0.7986 | 3.5492 | 3.6023 | 3.7423 |
| (0.2, 0.167, 0.333) | 0.6768 | 0.7620 | 0.7983 | 3.5751 | 3.6346 | 3.7244 |
| (0.5, 0.167, −0.167) | 0.6344 | 0.7561 | 0.7978 | 3.5434 | 3.5974 | 3.7763 |
| (0.4, 0.333, −0.167) | 0.6283 | 0.7655 | 0.7973 | 3.4758 | 3.6677 | 3.7977 |
| (0.3, 0, 0) | 0.6808 | 0.7822 | 0.7971 | 3.5286 | 3.6024 | 3.7784 |
| (0.3, 0.5, 0.5) | 0.6217 | 0.7874 | 0.7967 | 3.4375 | 3.7467 | 3.7678 |
| (0.5, 0, 0) | 0.6507 | 0.7513 | 0.7965 | 3.5341 | 3.6598 | 3.7471 |
| (0.5, 0.333, −0.333) | 0.5934 | 0.7646 | 0.7957 | 3.4080 | 3.7459 | 3.8417 |
| (0.3, 0, 0.167) | 0.6845 | 0.7739 | 0.7952 | 3.5679 | 3.5880 | 3.7681 |
| (0.2, 0.333, 0.333) | 0.6547 | 0.7656 | 0.7941 | 3.5902 | 3.6935 | 3.7116 |
| (0.4, 0, 0) | 0.6623 | 0.7689 | 0.7933 | 3.5306 | 3.6408 | 3.7728 |
| (0.5, 0.167, −0.333) | 0.6089 | 0.7577 | 0.7928 | 3.4710 | 3.6656 | 3.8053 |
| (0.4, 0.167, −0.333) | 0.6206 | 0.7642 | 0.7926 | 3.4846 | 3.6734 | 3.7762 |
| (0.3, 0, 0.333) | 0.6643 | 0.7688 | 0.7922 | 3.5598 | 3.6163 | 3.7537 |
| (0.5, 0, 0.167) | 0.6378 | 0.7506 | 0.7922 | 3.5276 | 3.6509 | 3.7576 |
| (0.3, 0, 0.5) | 0.6303 | 0.7724 | 0.7915 | 3.5110 | 3.6737 | 3.7541 |
| (0.4, 0, −0.167) | 0.6449 | 0.7734 | 0.7901 | 3.5020 | 3.6663 | 3.7786 |
| (0.4, 0, 0.167) | 0.6556 | 0.7589 | 0.7900 | 3.5578 | 3.6190 | 3.7557 |
| (0.3, 0.333, 0.5) | 0.6317 | 0.7703 | 0.7880 | 3.4871 | 3.7354 | 3.7539 |
| (0.4, 0.5, −0.167) | 0.6023 | 0.7709 | 0.7877 | 3.4309 | 3.7380 | 3.8046 |
| (0.4, 0.333, 0.5) | 0.5930 | 0.7657 | 0.7825 | 3.4143 | 3.7821 | 3.8107 |
| (0.4, −0.333, −0.167) | 0.5922 | 0.7717 | 0.7856 | 3.4260 | 3.7539 | 3.8089 |
| (0.3, 0.167, 0.5) | 0.6316 | 0.7611 | 0.7848 | 3.5409 | 3.6760 | 3.7440 |
| (0.4, −0.167, −0.167) | 0.6211 | 0.7775 | 0.7828 | 3.4551 | 3.7090 | 3.8262 |
| (0.5, 0, 0.333) | 0.6063 | 0.7497 | 0.7818 | 3.5007 | 3.6568 | 3.7781 |
| (0.4, 0, 0.333) | 0.6257 | 0.7549 | 0.7814 | 3.5396 | 3.6223 | 3.7710 |
| (0.5, 0.167, 0.167) | 0.6192 | 0.7460 | 0.7809 | 3.4795 | 3.7203 | 3.7866 |
| (0.4, 0, −0.333) | 0.6163 | 0.7712 | 0.7803 | 3.4820 | 3.6977 | 3.7617 |
| (0.5, 0.167, 0.5) | 0.5888 | 0.7557 | 0.7794 | 3.4382 | 3.7263 | 3.8118 |
| (0.4, 0.167, 0.167) | 0.6398 | 0.7437 | 0.7769 | 3.5247 | 3.6915 | 3.7523 |
| (0.4, 0.167, 0.5) | 0.6064 | 0.7530 | 0.7764 | 3.4770 | 3.7009 | 3.7892 |
| (0.5, 0, 0.5) | 0.5910 | 0.7496 | 0.7751 | 3.4853 | 3.6618 | 3.7951 |
| (0.3, 0.167, 0.167) | 0.6756 | 0.7697 | 0.7748 | 3.5603 | 3.6357 | 3.7588 |
| (0.4, 0, 0.5) | 0.5976 | 0.7625 | 0.7744 | 3.4938 | 3.6683 | 3.7812 |
| (0.5, 0.167, 0.333) | 0.5899 | 0.7503 | 0.7727 | 3.4455 | 3.7540 | 3.7927 |
| (0.4, 0.333, 0.333) | 0.6054 | 0.7450 | 0.7709 | 3.4433 | 3.7728 | 3.8015 |
| (0.4, 0.167, 0.333) | 0.6065 | 0.7380 | 0.7708 | 3.4974 | 3.7109 | 3.7711 |
| (0.3, 0.167, 0.333) | 0.6445 | 0.7611 | 0.7704 | 3.5619 | 3.6684 | 3.7407 |
| (0.3, 0.333, 0.333) | 0.6321 | 0.7592 | 0.7694 | 3.5242 | 3.7299 | 3.7599 |

BoltzTraP2 returned 0.8397 eV for the valence band's top and 3.3609 eV for the conduction band's bottom. Their difference is a gap of 2.521 eV, against 2.519 eV in the run that relaxed the cell, which had rVV10 and other settings. A semilocal gap is too narrow, and a hybrid functional widens it by mixing in exact exchange. In separate runs in our DFT code, the dielectric-dependent hybrid of r²SCAN made this state's gap 2.184 eV wider than r²SCAN did, so for transport the two sides were moved that much further apart. That matters only for carriers that heat excites across it, and leaves the masses as they are.

A series can swing between its points, so 40 further k-points beside the edges were calculated and kept out of the fit:

| k | V1 calculated | V1 fitted | C1 calculated | C1 fitted |
| --- | --- | --- | --- | --- |
| (0.003, −0.012, −0.007) | 0.8375 | 0.8376 | 3.4573 | 3.4573 |
| (−0.016, −0.009, 0.019) | 0.8373 | 0.8373 | 3.4577 | 3.4577 |
| (−0.01, 0.032, −0.047) | 0.8372 | 0.8372 | 3.4587 | 3.4587 |
| (−0.041, 0.059, 0.038) | 0.8364 | 0.8363 | 3.4576 | 3.4577 |
| (0.003, 0.322, 0.493) | 0.8354 | 0.8355 | 3.5802 | 3.5803 |
| (−0.016, 0.325, −0.481) | 0.8367 | 0.8367 | 3.5804 | 3.5796 |
| (−0.01, 0.365, 0.453) | 0.8370 | 0.8370 | 3.5803 | 3.5848 |
| (−0.041, 0.392, −0.462) | 0.8384 | 0.8384 | 3.6005 | 3.6003 |
| (0.003, 0.322, −0.341) | 0.8364 | 0.8364 | 3.5547 | 3.5546 |
| (−0.016, 0.325, −0.315) | 0.8360 | 0.8360 | 3.5483 | 3.5480 |
| (−0.01, 0.365, −0.38) | 0.8375 | 0.8375 | 3.5794 | 3.5803 |
| (−0.041, 0.392, −0.295) | 0.8345 | 0.8345 | 3.5647 | 3.5666 |
| (0.003, 0.488, 0.493) | 0.8396 | 0.8396 | 3.6198 | 3.6200 |
| (−0.016, 0.491, −0.481) | 0.8393 | 0.8394 | 3.6206 | 3.6204 |
| (−0.01, −0.468, 0.453) | 0.8393 | 0.8394 | 3.6182 | 3.6162 |
| (−0.041, −0.441, −0.462) | 0.8363 | 0.8362 | 3.6150 | 3.6184 |
| (0.103, −0.345, −0.341) | 0.8379 | 0.8379 | 3.5049 | 3.5052 |
| (0.084, −0.342, −0.315) | 0.8377 | 0.8376 | 3.5049 | 3.5051 |
| (0.09, −0.302, −0.38) | 0.8376 | 0.8375 | 3.5105 | 3.5111 |
| (0.059, −0.274, −0.295) | 0.8351 | 0.8350 | 3.4920 | 3.4912 |
| (0.403, 0.488, 0.493) | 0.7862 | 0.7865 | 3.3798 | 3.3797 |
| (0.384, 0.491, −0.481) | 0.7896 | 0.7894 | 3.3846 | 3.3846 |
| (0.39, −0.468, 0.453) | 0.7893 | 0.7887 | 3.3870 | 3.3869 |
| (0.359, −0.441, −0.462) | 0.7971 | 0.7964 | 3.3879 | 3.3883 |
| (0.403, 0.488, −0.341) | 0.7956 | 0.7955 | 3.3845 | 3.3845 |
| (0.384, 0.491, −0.315) | 0.7980 | 0.7980 | 3.3926 | 3.3922 |
| (0.39, −0.468, −0.38) | 0.7957 | 0.7956 | 3.3786 | 3.3790 |
| (0.359, −0.441, −0.295) | 0.8006 | 0.8011 | 3.3949 | 3.3950 |
| (0.403, −0.345, −0.341) | 0.7924 | 0.7925 | 3.3846 | 3.3847 |
| (0.384, −0.342, −0.315) | 0.7962 | 0.7962 | 3.3900 | 3.3899 |
| (0.39, −0.302, −0.38) | 0.7947 | 0.7951 | 3.3884 | 3.3886 |
| (0.359, −0.274, −0.295) | 0.8015 | 0.8007 | 3.4043 | 3.4038 |
| (−0.497, 0.322, 0.493) | 0.7846 | 0.7847 | 3.3840 | 3.3839 |
| (0.484, 0.325, −0.481) | 0.7860 | 0.7860 | 3.3871 | 3.3869 |
| (0.49, 0.365, 0.453) | 0.7803 | 0.7806 | 3.3768 | 3.3768 |
| (0.459, 0.392, −0.462) | 0.7878 | 0.7872 | 3.3767 | 3.3769 |
| (−0.497, 0.488, 0.493) | 0.7858 | 0.7858 | 3.3610 | 3.3609 |
| (0.484, 0.491, −0.481) | 0.7862 | 0.7861 | 3.3615 | 3.3615 |
| (0.49, −0.468, 0.453) | 0.7872 | 0.7868 | 3.3638 | 3.3641 |
| (0.459, −0.441, −0.462) | 0.7872 | 0.7874 | 3.3638 | 3.3639 |

Over all the bands, weighted by how near each level is to its edge, the root mean square miss is 0.8 meV. The series doesn't overshoot the calculated edges.

### Valleys and band edges

A valley is a minimum of a band's distance from the gap. Minima with a barrier of under 15 meV between them count as one valley, which is placed at a point of symmetry if it holds one, and its depth is that of its lowest point. These lie within 0.3 eV of their edge. Copies are those that symmetry makes, less any that are joined in that way, and more copies or bands hold more carriers at the same energy.

| Carriers | k | Depth (eV) | Copies | Bands |
| --- | --- | --- | --- | --- |
| holes | (0, 0.5, 0.5) | 0.000 | 1 | 1 |
| holes | (0.5, 0.5, 0.5) | 0.048 | 1 | 1 |
| holes | (0, 0.5, 0) | 0.111 | 1 | 1 |
| holes | (0, 0.5, 0) | 0.136 | 1 | 1 |
| holes | (0, 0.5, 0.5) | 0.280 | 1 | 1 |
| electrons | (0.5, 0.5, 0.5) | 0.000 | 1 | 1 |
| electrons | (0.238, 0.062, 0.083) | 0.220 | 2 | 1 |
| electrons | (0, 0, 0.5) | 0.225 | 2 | 1 |

The highest valence band is 0.07 eV wide among the calculated points, and the lowest conduction band 0.26 eV.

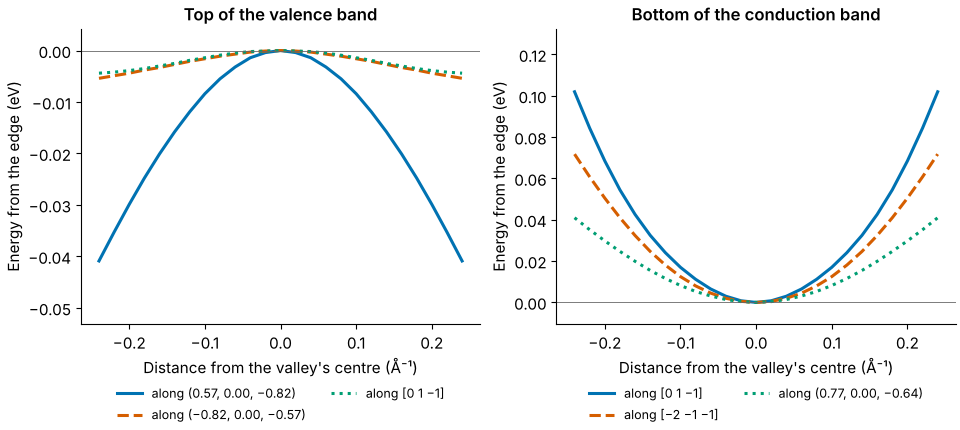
The interpolated bands of La2Cr5O18 (S2) near each edge, in r²SCAN, along the three principal axes of that side's conductivity. Thick lines are the band at the edge, and thin ones any of the next three that come into view. The two panels have their own scales.

The band at the holes' edge, in eV from that edge, through k = (0, 0.5, 0.5):

| Distance (Å⁻¹) | Along (0.57, 0.00, −0.82) | Along (−0.82, 0.00, −0.57) | Along [0 1 −1] |
| --- | --- | --- | --- |
| −0.24 | −0.0409 | −0.0054 | −0.0044 |
| −0.22 | −0.0353 | −0.0049 | −0.0042 |
| −0.20 | −0.0299 | −0.0044 | −0.0039 |
| −0.18 | −0.0248 | −0.0038 | −0.0035 |
| −0.16 | −0.0201 | −0.0033 | −0.0030 |
| −0.14 | −0.0158 | −0.0027 | −0.0025 |
| −0.12 | −0.0119 | −0.0021 | −0.0019 |
| −0.10 | −0.0084 | −0.0016 | −0.0014 |
| −0.08 | −0.0055 | −0.0011 | −0.0009 |
| −0.06 | −0.0032 | −0.0007 | −0.0005 |
| −0.04 | −0.0014 | −0.0003 | −0.0002 |
| −0.02 | −0.0004 | −0.0001 | −0.0001 |
| 0.00 | 0.0000 | 0.0000 | 0.0000 |
| 0.02 | −0.0004 | −0.0001 | −0.0001 |
| 0.04 | −0.0014 | −0.0003 | −0.0002 |
| 0.06 | −0.0032 | −0.0007 | −0.0005 |
| 0.08 | −0.0055 | −0.0011 | −0.0009 |
| 0.10 | −0.0084 | −0.0016 | −0.0014 |
| 0.12 | −0.0119 | −0.0021 | −0.0019 |
| 0.14 | −0.0158 | −0.0027 | −0.0025 |
| 0.16 | −0.0201 | −0.0033 | −0.0030 |
| 0.18 | −0.0248 | −0.0038 | −0.0035 |
| 0.20 | −0.0299 | −0.0044 | −0.0039 |
| 0.22 | −0.0353 | −0.0049 | −0.0042 |
| 0.24 | −0.0409 | −0.0054 | −0.0044 |

Its rise is its mean move away from the gap at ±0.04 Å⁻¹, and a parabola has m/mₑ = 3.81 eV Å² × k² over that rise. These masses are the fitted series' at this one point, and the next section's average over all the warm carriers. A rise that is smaller than the fit's miss of 0.8 meV gives only a rough one.

| Along | Rise (meV) | Mass (mₑ) |
| --- | --- | --- |
| (0.57, 0.00, −0.82) | 1.40 | 4.4 |
| (−0.82, 0.00, −0.57) | 0.30 | 20 |
| [0 1 −1] | 0.20 | flat |

The band at the electrons' edge, in eV from that edge, through k = (0.5, 0.5, 0.5):

| Distance (Å⁻¹) | Along [0 1 −1] | Along [−2 −1 −1] | Along (0.77, 0.00, −0.64) |
| --- | --- | --- | --- |
| −0.24 | 0.1019 | 0.0717 | 0.0409 |
| −0.22 | 0.0843 | 0.0607 | 0.0351 |
| −0.20 | 0.0684 | 0.0504 | 0.0297 |
| −0.18 | 0.0544 | 0.0409 | 0.0246 |
| −0.16 | 0.0425 | 0.0323 | 0.0198 |
| −0.14 | 0.0324 | 0.0246 | 0.0154 |
| −0.12 | 0.0240 | 0.0180 | 0.0115 |
| −0.10 | 0.0169 | 0.0124 | 0.0081 |
| −0.08 | 0.0111 | 0.0079 | 0.0052 |
| −0.06 | 0.0064 | 0.0044 | 0.0030 |
| −0.04 | 0.0029 | 0.0019 | 0.0013 |
| −0.02 | 0.0007 | 0.0004 | 0.0003 |
| 0.00 | −0.0001 | −0.0001 | −0.0001 |
| 0.02 | 0.0007 | 0.0004 | 0.0003 |
| 0.04 | 0.0029 | 0.0019 | 0.0013 |
| 0.06 | 0.0064 | 0.0044 | 0.0030 |
| 0.08 | 0.0111 | 0.0079 | 0.0052 |
| 0.10 | 0.0169 | 0.0124 | 0.0081 |
| 0.12 | 0.0240 | 0.0180 | 0.0115 |
| 0.14 | 0.0324 | 0.0246 | 0.0154 |
| 0.16 | 0.0425 | 0.0323 | 0.0198 |
| 0.18 | 0.0544 | 0.0409 | 0.0246 |
| 0.20 | 0.0684 | 0.0504 | 0.0297 |
| 0.22 | 0.0843 | 0.0607 | 0.0351 |
| 0.24 | 0.1019 | 0.0717 | 0.0409 |

Its rises and masses are found in the same way.

| Along | Rise (meV) | Mass (mₑ) |
| --- | --- | --- |
| [0 1 −1] | 3.00 | 2.0 |
| [−2 −1 −1] | 2.00 | 3.0 |
| (0.77, 0.00, −0.64) | 1.40 | 4.4 |

### Effective masses

The mass that counts for conduction averages over every valley and band that the carriers occupy. With one time τ between collisions, σ = ne²τ/m, so the calculated σ/τ and n give the tensor 1/m without any knowledge of τ.

For holes at 300 K, BoltzTraP2 returned these densities and conductivities, with σ/τ in 10¹⁶ S/(m s):

| Fermi level into the band (eV) | Holes per cm³ | xx | xy | xz | yy | yz | zz |
| --- | --- | --- | --- | --- | --- | --- | --- |
| −0.310 | 1.45×10¹⁶ | 0.0011 | 0.0000 | −0.0006 | 0.0004 | 0.0000 | 0.0015 |
| −0.290 | 3.14×10¹⁶ | 0.0023 | 0.0000 | −0.0012 | 0.0009 | 0.0000 | 0.0032 |
| −0.270 | 6.80×10¹⁶ | 0.0050 | 0.0000 | −0.0026 | 0.0020 | 0.0000 | 0.0070 |
| −0.250 | 1.47×10¹⁷ | 0.0109 | 0.0000 | −0.0057 | 0.0043 | 0.0000 | 0.0152 |
| −0.230 | 3.19×10¹⁷ | 0.0235 | 0.0000 | −0.0123 | 0.0093 | 0.0000 | 0.0328 |
| −0.210 | 6.92×10¹⁷ | 0.0510 | 0.0000 | −0.0266 | 0.0201 | 0.0000 | 0.0712 |
| −0.190 | 1.50×10¹⁸ | 0.1106 | 0.0000 | −0.0577 | 0.0437 | 0.0000 | 0.1542 |
| −0.170 | 3.25×10¹⁸ | 0.2396 | 0.0000 | −0.1251 | 0.0946 | 0.0000 | 0.3342 |
| −0.150 | 7.04×10¹⁸ | 0.5187 | 0.0000 | −0.2708 | 0.2049 | 0.0000 | 0.7235 |
| −0.130 | 1.52×10¹⁹ | 1.1219 | 0.0000 | −0.5853 | 0.4432 | 0.0000 | 1.5642 |
| −0.110 | 3.29×10¹⁹ | 2.4199 | 0.0000 | −1.2607 | 0.9562 | 0.0000 | 3.3719 |
| −0.090 | 7.08×10¹⁹ | 5.1904 | 0.0000 | −2.6958 | 2.0525 | 0.0000 | 7.2228 |

Between those rows, the 1.0×10¹⁷ holes per cm³ of a net doping of 10¹⁷ have this σ/τ, in the same unit:

```
    0.007370     0.000000    -0.003850
    0.000000     0.002910     0.000000
   -0.003850     0.000000     0.010281
```

Dividing by ne²/mₑ = 0.2818, also in that unit, gives 1/m in 1/mₑ:

```
    0.02615     0.00000    -0.01366
    0.00000     0.01033     0.00000
   -0.01366     0.00000     0.03648
```

Its principal masses are 22 along (−0.57, 0.00, 0.82), over 30 along (0.82, 0.00, 0.57) and over 30 along [0 −1 1]. The conductivity mass of grains side by side is their harmonic mean, 41.1 mₑ, which says only that the band is flat and its carriers are localised. The Fermi level lies 0.260 eV from the edge, inside the gap, where one parabolic band of free electrons would hold 1.07×10¹⁵ per cm³. The density-of-states mass is therefore (1.00×10¹⁷/1.07×10¹⁵)^(2/3) = 20.5 mₑ.

With four different tenths of the k-points left out of the fit, though never the two at the edges, the conductivity mass is 41.49, 41.60, 41.27 and 41.16. Its largest change, 0.48 mₑ, is taken as the error from the sampling.

For electrons at 300 K, BoltzTraP2 returned these densities and conductivities, with σ/τ in 10¹⁶ S/(m s):

| Fermi level into the band (eV) | Electrons per cm³ | xx | xy | xz | yy | yz | zz |
| --- | --- | --- | --- | --- | --- | --- | --- |
| −0.250 | 1.09×10¹⁶ | 0.0061 | 0.0000 | 0.0023 | 0.0112 | 0.0000 | 0.0069 |
| −0.230 | 2.36×10¹⁶ | 0.0133 | 0.0000 | 0.0049 | 0.0243 | 0.0000 | 0.0149 |
| −0.210 | 5.11×10¹⁶ | 0.0287 | 0.0000 | 0.0106 | 0.0527 | 0.0000 | 0.0324 |
| −0.190 | 1.11×10¹⁷ | 0.0623 | 0.0000 | 0.0230 | 0.1141 | 0.0000 | 0.0702 |
| −0.170 | 2.40×10¹⁷ | 0.1349 | 0.0000 | 0.0499 | 0.2473 | 0.0000 | 0.1522 |
| −0.150 | 5.20×10¹⁷ | 0.2922 | 0.0000 | 0.1082 | 0.5358 | 0.0000 | 0.3297 |
| −0.130 | 1.12×10¹⁸ | 0.6326 | 0.0000 | 0.2343 | 1.1600 | 0.0000 | 0.7137 |
| −0.110 | 2.43×10¹⁸ | 1.3674 | 0.0000 | 0.5067 | 2.5078 | 0.0000 | 1.5428 |
| −0.090 | 5.25×10¹⁸ | 2.9455 | 0.0000 | 1.0931 | 5.4050 | 0.0000 | 3.3248 |
| −0.070 | 1.13×10¹⁹ | 6.3007 | 0.0000 | 2.3457 | 11.5745 | 0.0000 | 7.1181 |
| −0.050 | 2.38×10¹⁹ | 13.2850 | 0.0000 | 4.9790 | 24.4609 | 0.0000 | 15.0350 |
| −0.030 | 4.94×10¹⁹ | 27.2416 | 0.0000 | 10.3470 | 50.3916 | 0.0000 | 30.9381 |
| −0.010 | 9.85×10¹⁹ | 53.2042 | 0.0000 | 20.7196 | 99.2802 | 0.0000 | 60.8155 |

Between those rows, the 1.0×10¹⁷ electrons per cm³ of a net doping of 10¹⁷ have this σ/τ, in the same unit:

```
    0.056261     0.000000     0.020821
    0.000000     0.103142     0.000000
    0.020821     0.000000     0.063460
```

Dividing by ne²/mₑ = 0.2818, also in that unit, gives 1/m in 1/mₑ:

```
    0.19965     0.00000     0.07389
    0.00000     0.36602     0.00000
    0.07389     0.00000     0.22520
```

Its principal masses are 2.7 along [0 −1 1], 3.5 along [2 1 1] and 7.3 along (0.76, 0.00, −0.64). The conductivity mass of grains side by side is their harmonic mean, 3.79 mₑ. The Fermi level lies 0.193 eV from the edge, inside the gap, where one parabolic band of free electrons would hold 1.46×10¹⁶ per cm³. The density-of-states mass is therefore (1.00×10¹⁷/1.46×10¹⁶)^(2/3) = 3.61 mₑ.

With four different tenths of the k-points left out of the fit, though never the two at the edges, the conductivity mass is 3.768, 3.778, 3.787 and 3.762. Its largest change, 0.032 mₑ, is taken as the error from the sampling. BoltzTraP2's four fits and sums, for both carriers, took 29 s on 4 CPUs (AMD EPYC).

Hotter carriers reach further from the edge, where a band is no longer a parabola and other valleys begin:

| Carriers | T (K) | Lightest | Middle | Heaviest | Conductivity mass | Density-of-states mass |
| --- | --- | --- | --- | --- | --- | --- |
| holes | 300 | 21.8 | over 30 | over 30 | over 30 | 20.5 |
| holes | 600 | over 30 | over 30 | over 30 | over 30 | 16.4 |
| holes | 900 | over 30 | over 30 | over 30 | over 30 | 13.8 |
| electrons | 300 | 2.73 | 3.48 | 7.28 | 3.79 | 3.61 |
| electrons | 600 | 4.32 | 5.24 | 13.6 | 6.05 | 4.27 |
| electrons | 900 | 6.60 | 7.82 | 19.9 | 9.10 | 4.67 |

### Polarons

A carrier in a polar crystal polarises the ions round it, and drags that cloud along. The coupling comes from the gap between the electronic permittivity ε∞ and the static one ε₀, which were calculated with the infrared response:

```
    3.634     0.000     0.074
    0.000     4.111     0.000
    0.074     0.000     3.605
```

```
    9.231     0.000     0.355
    0.000    10.311     0.000
    0.355     0.000     9.791
```

For long waves along x, y and z the longitudinal modes are the zeros of ε(ω), and each contributes a part of 1/ε∞ − 1/ε₀, here divided by three for the mean over the directions. The strongest are:

| Wave along | Energy (meV) | Frequency (THz) | Part of 1/ε∞ − 1/ε₀ |
| --- | --- | --- | --- |
| x | 27.5 | 6.66 | 0.0243 |
| z | 27.2 | 6.57 | 0.0138 |
| x | 132.4 | 32.02 | 0.0119 |
| z | 129.0 | 31.19 | 0.0117 |
| y | 123.0 | 29.74 | 0.0081 |
| x | 25.2 | 6.10 | 0.0062 |
| z | 22.4 | 5.41 | 0.0055 |
| z | 24.9 | 6.03 | 0.0053 |
| y | 24.7 | 5.97 | 0.0051 |
| y | 33.3 | 8.06 | 0.0047 |
| y | 22.0 | 5.32 | 0.0043 |
| y | 131.1 | 31.70 | 0.0042 |
| z | 30.8 | 7.45 | 0.0040 |
| y | 33.5 | 8.10 | 0.0038 |
| z | 130.7 | 31.60 | 0.0037 |
| y | 116.6 | 28.20 | 0.0034 |
| z | 11.9 | 2.89 | 0.0029 |
| z | 18.3 | 4.43 | 0.0026 |
| z | 30.4 | 7.35 | 0.0025 |
| y | 17.9 | 4.33 | 0.0025 |
| x | 51.0 | 12.33 | 0.0025 |
| x | 129.9 | 31.40 | 0.0020 |
| x | 30.7 | 7.44 | 0.0017 |
| y | 117.8 | 28.49 | 0.0017 |
| y | 107.3 | 25.95 | 0.0017 |
| y | 46.7 | 11.29 | 0.0016 |
| y | 119.5 | 28.90 | 0.0015 |
| y | 117.0 | 28.28 | 0.0015 |
| x | 18.5 | 4.48 | 0.0014 |
| z | 101.3 | 24.49 | 0.0013 |

All of them add up to 0.1628. They are replaced by the one phonon that a slow carrier would absorb as often, which is 35.7 meV at 300 K.

The holes have a mass over 30, so they are localised already, and the models of a polaron and a hydrogen-like dopant don't apply to them.

For electrons, with their conductivity mass at 300 K, Fröhlich's coupling is α = (1/ε∞ − 1/ε₀) √(m Ry/ħω) = 0.1628 × √(3.79 × 13.606/0.0357) = 6.19. Feynman's model ties the carrier by a spring to a second particle that stands for the cloud, and chooses its two frequencies v and w, in units of ω, to make the energy least. At 0 K they are 4.83 and 1.82, which binds the polaron by 249 meV. At 300 K the free energy is least for 9.16 and 3.24. The length √(ħ/mω) is 7.5 Å, so the radius is 7.5 × √(3v/(2(v² − w²))) = 3.2 Å. That is under 5 Å, no more than a few bonds, so the continuum fails: its binding isn't to be believed, and its mass and mobility aren't given. Such a carrier is likely to trap itself on one site and move by hopping.

| Carriers | T (K) | Phonon (meV) | α | v | w | Radius (Å) |
| --- | --- | --- | --- | --- | --- | --- |
| electrons | 300 | 35.7 | 6.19 | 9.16 | 3.24 | 3.2 |
| electrons | 600 | 38.8 | 5.94 | 13.08 | 6.57 | 2.8 |
| electrons | 900 | 39.5 | 5.89 | 17.52 | 10.23 | 2.6 |

The model takes one round, parabolic band, with its mass at 300 K in every row, and one phonon, and leaves out the short-range pull of the lattice, which can trap a carrier even where the radius is large.

### The undoped crystal, and its dopants

A band holds carriers as N = 2(m kT/2πħ²)^(3/2) levels at its edge would, with m the density-of-states mass above. Heat then excites nᵢ = √(N_c N_v) exp(−E_g/2kT) of each kind. The gap is 2.521 + 2.184 = 4.705 eV, with the correction from the dielectric-dependent hybrid of r²SCAN, and is kept at its value for atoms at rest. Hybrids differ in how much exact exchange they mix in, and so in the gap. In the calculation of this polymorph's optics, HSE06 widens it by 3.616 − 2.519 = 1.097 eV. That would multiply nᵢ at 300 K by exp((2.184 − 1.097) eV/2kT), which is about 1.4×10⁹, and shows how uncertain nᵢ is.

| T (K) | N_c (per cm³) | N_v (per cm³) | E_g/2kT | nᵢ (per cm³) | Fermi level above the valence top (eV) |
| --- | --- | --- | --- | --- | --- |
| 300 | 1.72×10²⁰ | 2.33×10²¹ | 91.00 | 1.91×10⁻¹⁹ | 2.386 |
| 600 | 6.26×10²⁰ | 4.71×10²¹ | 45.50 | 29.8 | 2.405 |
| 900 | 1.32×10²¹ | 6.71×10²¹ | 30.33 | 1.99×10⁸ | 2.416 |

A singly charged donor that kept the band's shape would hold one of its electrons as a hydrogen atom does. With the mean static permittivity of 9.777, it is bound by 13.606 eV × 3.79/9.777² = 540 meV, at a radius of 0.529 Å × 9.777/3.79 = 1.4 Å. That is under 5 Å, too small for this picture, so the real level depends on the dopant and is likely to be deep.

### Limits

A mass's error bar is its largest change when a tenth of the k-points is left out of the fit. That covers the sampling alone, and not the functional or the model. No Boltzmann mobility is given for holes. The holes' conductivity mass is over 3 electron masses, so they would go only about an atomic spacing between collisions, and band transport doesn't describe them. No Boltzmann mobility is given for electrons. The electrons' conductivity mass is over 3 electron masses, so they would go only about an atomic spacing between collisions, and band transport doesn't describe them. Whether the crystal can be doped is a question for its defects.
